# The statistical mechanics of MnAsTe4F

The nominal charges in MnAsTe4F are Mn +4, As +5, Te -2 and F -1. This works out the orderings within each of its polymorphs, which polymorph is lowest at each temperature, and whether it would split into other compounds. These energies come from a learned interatomic potential, not from DFT, and are for static structures at zero pressure. Heights are in meV per atom above the lowest state that the search found. A structure is given by its space group, its conventional cell in Å and degrees, and one atom of each site, with its Wyckoff position and fractional coordinates. Wave vectors and meshes refer to the primitive cell that was calculated, which isn't always the one printed. An atom's neighbours are those within 1.2 times the distance of its nearest, with each distance scaled by the two atoms' covalent radii, and any within the sum of those radii.

## Exchanges

The energy in eV to exchange two atoms and relax, from the cheapest to the dearest exchange tried:
In S1, in a cell of 28 atoms: F with Te, 2.50 to 3.71; Mn with As, 1.78 to 2.14.
In S2, in a cell of 42 atoms: F with Te, 1.84 to 2.72; Mn with As, 1.73 to 2.45.
In S3, in a cell of 28 atoms: F with Te, 1.89 to 3.07; Mn with As, 2.08 to 2.70.
In S4, in a cell of 28 atoms: F with Te, 1.60 to 2.65; Mn with As, 2.06 to 2.69.
In S5, in a cell of 42 atoms: F with Te, 2.21 to 2.95; Mn with As, 1.65 to 2.76.
In S6, in a cell of 42 atoms: F with Te, 1.68 to 2.59; Mn with As, 1.57 to 2.97.
In S7, in a cell of 28 atoms: F with Te, 1.73 to 3.09; Mn with As, 1.45 to 2.39.
In S8, in a cell of 56 atoms: F with Te, 2.29 to 3.67; Mn with As, 1.16 to 2.00.
In S9, in a cell of 56 atoms: F with Te, 2.40 to 3.34; Mn with As, 1.14 to 1.61.
In S10, in a cell of 28 atoms: F with Te, 1.52 to 3.37; Mn with As, 0.97 to 1.14.
In S11, in a cell of 42 atoms: F with Te, 1.26 to 2.65; Mn with As, 2.03 to 3.19.
In S12, in a cell of 42 atoms: F with Te, 1.12 to 2.89; Mn with As, 1.83 to 2.92.

## Competing phases

119 phases of these elements were relaxed in the same potential. They are known or predicted structures, some with an element swapped. The lowest mixture of them with the composition MnAsTe4F, by shares of the atoms, with formation energies in eV per atom:
0.1429 of MnTe (P63mc), -0.5562
0.2143 of MnF2 (P42/mnm), -2.9616
0.3571 of Te3As2 (C2/m), -0.0073
0.2857 of Te (P3221), 0.0000
The mixture's formation energy is -0.7167 and that of the lowest state of MnAsTe4F is -0.6444 eV per atom, so the crystal lies 72.3 meV/atom above the mixture at 0 K, without zero-point energy. At 0 K in this potential, MnAsTe4F is unstable against decomposition into MnTe, MnF2, Te3As2 and Te. A competing phase that the list lacks would raise that height.

Other phases, with the space group that each started in, its formation energy in eV per atom and its height in meV per atom above that mixture's plane:
MnTe (F-43m) -0.555, +2
MnF2 (Pbcn) -2.960, +2
MnTe2 (P-3m1) -0.363, +8
Te3As2 (P21/m) 0.005, +13
MnTe (P63/mmc) -0.541, +16
MnTe (Pnma) -0.541, +16
Te3As2 (R-3m) 0.009, +16
As (R-3m) 0.000, +18
Mn3Te4 (C2/m) -0.457, +20
Mn5Te8 (C2/m) -0.407, +21
MnTe2 (Fd-3m) -0.348, +22
As (Cmce) 0.004, +22
MnTe4As2 (R-3m) -0.141, +23
Mn2Te3 (P-31c) -0.418, +27
Mn5Te8 (P-3m1) -0.400, +28
Te9As8 (R-3m) 0.024, +32
MnF2 (P4/nbm) -2.926, +36
TeAs (P-3m1) 0.029, +38
Te2As (P21) 0.034, +40
Te3As16 (R-3m) 0.026, +41
MnTe3 (P21/c) -0.235, +43
Te3As4 (R-3m) 0.034, +44
Mn3Te4 (P-3m1) -0.430, +46
MnTe5 (Cmmm) -0.138, +48
Te3As10 (R-3m) 0.034, +48
Te3As8 (R-3m) 0.038, +51
TeAs2 (P-3m1) 0.041, +54
TeAs (P21/c) 0.047, +56
MnTe2 (R-3m) -0.309, +62
Te (Pm-3m) 0.066, +66
TeAs (C2/c) 0.070, +80
Te3As4 (Pnma) 0.072, +82
Te5As4 (P21/m) 0.077, +85
Te9As8 (P2/c) 0.081, +89
MnAs4 (C2/m) -0.106, +131
MnAs4 (Cc) -0.098, +139
As (Pm-3m) 0.123, +141
MnAs2 (Pnnm) -0.236, +147
MnAs3 (Im-3) -0.134, +157
MnAs2 (Pbca) -0.193, +190
MnAs2 (Pa-3) -0.192, +191
MnAs (P63/mmc) -0.354, +211
MnAs (Pnma) -0.354, +211
Mn7F16 (R-3) -2.825, +217
Mn3F7 (C2) -2.830, +224
MnTeF2 (R-3m) -1.973, +248
MnTeF (P3m1) -1.404, +262
Mn2F5 (P-1) -2.800, +294
Mn2F5 (C2/c) -2.779, +315
Mn5As4 (Cmc21) -0.300, +326
Mn4As3 (C2/m) -0.308, +336
Mn4As3 (Cmcm) -0.281, +362
Mn2F5 (C2/c) -2.727, +366
Mn3As2 (C2/m) -0.293, +382
Mn3As2 (P4/m) -0.280, +395
Mn11As8 (C2/c) -0.256, +396
Mn3As2 (Cmc21) -0.271, +404
Mn5As3 (Pnma) -0.258, +444
Mn2As (P4/nmm) -0.281, +467
Mn2As (P-62m) -0.271, +476
Mn2As (P-62m) -0.271, +477
MnAsF2 (R-3m) -1.724, +502
MnF3 (C2/c) -2.676, +517
MnF3 (P-1) -2.676, +517
MnF3 (Pnma) -2.671, +521
MnF3 (P4/mbm) -2.640, +552
Mn12As5 (R32) -0.191, +600
Mn3As (Cmcm) -0.209, +630
Mn3As (I-4) -0.158, +680
AsF3 (Pna21) -2.223, +697
AsF3 (Ama2) -2.221, +698
MnAs2F12 (P-1) -2.390, +796
MnAs2F12 (I-42d) -2.388, +797
As2F7 (P21/m) -2.196, +831
Mn2F7 (P21) -2.427, +843
Mn2F7 (P21) -2.426, +844
Mn2F7 (Imma) -2.404, +866
Mn2F7 (C2/c) -2.401, +869
AsF4 (P21/m) -2.195, +918
AsF4 (P1) -2.186, +927
TeAs2F12 (P1) -2.175, +936
TeF4 (P212121) -2.113, +996
TeAsF9 (P21/c) -2.171, +1011
TeF4 (P212121) -2.092, +1017
TeAs2F14 (P21/c) -2.175, +1027
MnF4 (I41/a) -2.265, +1066
AsF5 (P63/mmc) -2.171, +1071
MnF4 (C2/c) -2.253, +1078
MnF4 (P21/c) -2.249, +1082
AsF5 (P21/c) -2.157, +1085
MnF4 (P42/mnm) -2.230, +1102
Mn (I-43m) 0.000, +1112
AsF5 (I4/m) -2.126, +1115
Mn (P4132) 0.033, +1145
Mn (Fm-3m) 0.045, +1157
TeF6 (Pnma) -2.070, +1261
TeF6 (R-3) -2.070, +1261
TeF6 (C2/m) -2.069, +1262
MnF5 (Pbcm) -1.766, +1658
MnF5 (P21) -1.759, +1665
MnF5 (Pnma) -1.753, +1671
MnF5 (Cmce) -1.739, +1685
As2F13 (P-1) -1.658, +1712
MnF6 (R-3) -1.345, +2145
MnF6 (Pnma) -1.345, +2145
MnF6 (Im-3m) -1.315, +2175
F2 (C2/c) 0.000, +3886
F2 (Cmce) 0.001, +3887
F2 (C2/m) 0.002, +3888

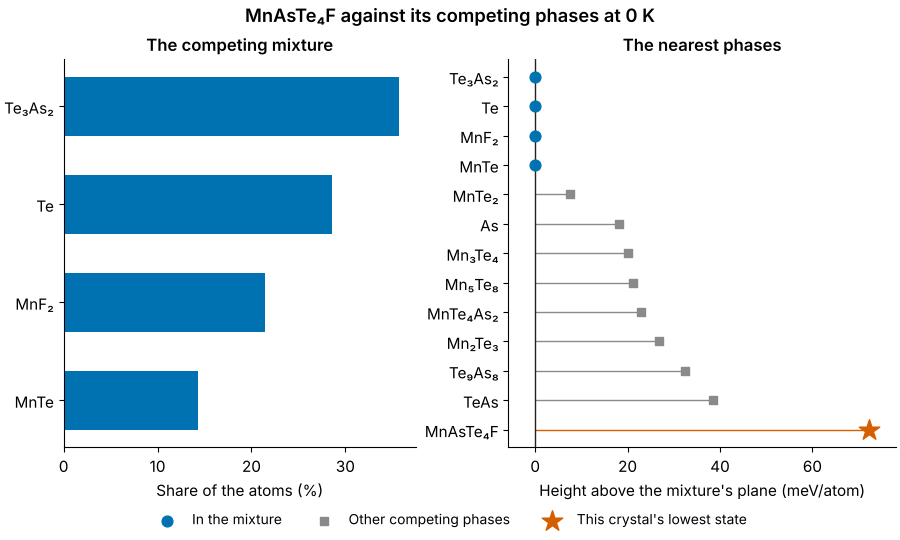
At 0 K the lowest state of MnAsTe4F lies 72.3 meV/atom above the lowest mixture of the competing phases that were tried, which by shares of the atoms is 36% Te3As2, 29% Te, 21% MnF2 and 14% MnTe. On the right, the lowest form of each nearby phase is set against a plane through the mixture's energies.

## The polymorphs against temperature

A polymorph is one ordered structure, or one framework with all its orderings, and states of nearly the same structure count as one. Its free energy is its static energy, with the free energy of its own orderings if it has any, plus harmonic vibrations, which for a framework are interpolated between those of up to three orderings. The symmetry copies of a framework's lowest ordering don't count as entropy in it. Polymorphs don't mix: at each temperature the crystal takes the one of lowest free energy. The harmonic estimate flatters floppy frameworks, above all when hot, and knows nothing of melting. Orderings are worked out for only a few frameworks at most, so any other polymorph has no entropy of mixing, and its free energy is an upper bound.

In this potential, at 100, 200, 300, 450, 600, 750 and 900 K MnAsTe4F is unstable, and would split into MnF2, MnTe, Te and Te3As2. The products are the lowest mixture of the competing phases at each temperature, as ordered harmonic solids or ideal gases at 1 bar. There are no liquids, so a temperature at which a gas appears is rough. They form no solid solutions, which flatters a hot crystal. Nothing here says how fast it would split.

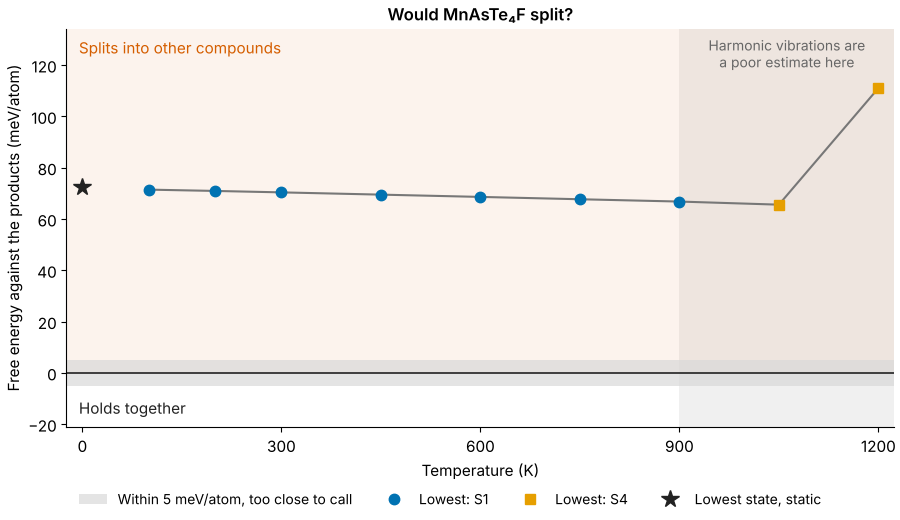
The free energy of the lowest polymorph against the lowest products at each temperature, in the learned potential with harmonic vibrations on both sides. It lies at +70.4 meV/atom at 300 K and +66.8 at 900 K. The products are MnF2, MnTe, Te and Te3As2 at 300 K, and the same at 900 K. By 1200 K they are MnF2, MnTe, As2 gas and Te2 gas. They form no solid solutions, and nothing is allowed to melt. The gases lack As4, so the hottest points may be too low, and their products may differ.
